# Bound pairs of defects: K4TaNbVSbO12, polymorph S14

The nominal charges in K4TaNbVSbO12 are K +1, Ta +5, Nb +5, V +5, Sb +5 and O -2.

Defects of opposite charge attract, and two antisites that undo each other can sit side by side. So the cheapest neutral exchanges or pairs of vacancies were put in one cell and relaxed, the first on its chosen site and the second on the nearest site of its kind. A vacancy near its own interstitial wasn't tried. Such a pair may heal, but where it doesn't it can be much cheaper than the two apart. Such a cell is neutral, but its dipole still meets its images. That is taken away as for two point charges, of the size that the two have when apart, in the static permittivity, and half of it joins the error bar, taken at their nominal charges if those are larger.

The supercell of 120 atoms, the settings of VASP's r²SCAN+rVV10, the formation energy and the crystal's chemical potentials are those of the native point defects. There the perfect cell's energy was −1522.7494 eV, and HSE06's band edges gave E_v = −0.052 eV and a gap of 3.52 eV.

## The Nb-on-Ta antisite with the Ta-on-Nb antisite

The two sites are 4.00 Å apart in the perfect crystal. VASP printed this energy after each step of the relaxation, in eV, and then these last iterations.

```
   1 F= -.15224921E+04 E0= -.15224921E+04  d E =-.341974E-15
   1 F= -.15224414E+04 E0= -.15224414E+04  d E =-.152244E+04
   2 F= -.15227230E+04 E0= -.15227230E+04  d E =-.152272E+04
   3 F= -.15227212E+04 E0= -.15227212E+04  d E =-.152272E+04
   4 F= -.15227438E+04 E0= -.15227438E+04  d E =-.152274E+04
   5 F= -.15227450E+04 E0= -.15227450E+04  d E =-.152274E+04
   6 F= -.15227464E+04 E0= -.15227464E+04  d E =-.152275E+04
   7 F= -.15227468E+04 E0= -.15227468E+04  d E =-.152275E+04
   8 F= -.15227471E+04 E0= -.15227471E+04  d E =-.152275E+04
   1 F= -.15227475E+04 E0= -.15227475E+04  d E =-.445040E-11

       N       E                     dE             d eps       ncg     rms          rms(c)
...
DAV:   3    -0.152276447357E+04    0.15440E-01   -0.32360E-02  1112   0.733E-01    0.539E-01
DAV:   4    -0.152274957274E+04    0.14901E-01   -0.37739E-02  1336   0.804E-01    0.259E-01
DAV:   5    -0.152274809425E+04    0.14785E-02   -0.35150E-02  1232   0.551E-01    0.217E-01
DAV:   6    -0.152274785152E+04    0.24273E-03   -0.88112E-03  1096   0.216E-01    0.183E-01
DAV:   7    -0.152274759828E+04    0.25324E-03   -0.19826E-03   872   0.106E-01    0.955E-02
DAV:   8    -0.152274746333E+04    0.13495E-03   -0.48866E-04   512   0.813E-02
   1 F= -.15227475E+04 E0= -.15227475E+04  d E =-.445040E-11

  free  energy   TOTEN  =     -1522.74746333 eV
  energy  without entropy=    -1522.74746333  energy(sigma->0) =    -1522.74746333
```

With the other k-point the same atoms gave this.

```
   1 F= -.15228532E+04 E0= -.15228532E+04  d E =-.137549E-39
```

Among the native defects, the two relaxed states gave these values.

| State | E_defect − E_perfect (eV) | Far atoms' constant (V) | E_corr (eV) | E_f against the pure elements, at E_F = 0 (eV) |
|---|---|---|---|---|
| Nb-on-Ta antisite at 0 | 25.165 | 0.000 | 0.000 | 1.29 |
| Ta-on-Nb antisite at 0 | −25.167 | 0.000 | 0.000 | −1.29 |

The pair's cell lies −1522.7475 − (−1522.7494) = 0.002 eV from the perfect one, and its largest force ended at 0.036 eV/Å. The relaxation and the second sampling of k took 28 min of wall time on 16 CPU cores. Far apart the two are cheapest at charges 0 and 0, where they cost (25.165) + (0.000) + (−25.167) + (0.000) = −0.002 eV, counting each one's difference and its correction. Their binding energy is −0.002 − (0.002) = 0.00 ± 0.01 eV, where a positive value means that they attract. The error bar covers the k-points, the corrections and the three relaxations, and leaves out strain between images and the functional. An exchange adds and removes nothing, so the pair costs 0.00 eV under any conditions.

## The Sb-on-Ta antisite with the Ta-on-Sb antisite

The two sites are 3.97 Å apart in the perfect crystal. VASP printed this energy after each step of the relaxation, in eV, and then these last iterations.

```
   1 F= -.15224337E+04 E0= -.15224337E+04  d E =-.643453E-57
   1 F= -.15223389E+04 E0= -.15223389E+04  d E =-.152234E+04
   2 F= -.15226072E+04 E0= -.15226072E+04  d E =-.152261E+04
   3 F= -.15226210E+04 E0= -.15226210E+04  d E =-.152262E+04
   4 F= -.15226289E+04 E0= -.15226289E+04  d E =-.152263E+04
   5 F= -.15226294E+04 E0= -.15226294E+04  d E =-.152263E+04
   6 F= -.15226302E+04 E0= -.15226302E+04  d E =-.152263E+04
   7 F= -.15226301E+04 E0= -.15226301E+04  d E =-.152263E+04
   8 F= -.15226304E+04 E0= -.15226304E+04  d E =-.152263E+04
   1 F= -.15226304E+04 E0= -.15226304E+04  d E =-.909400E-13

       N       E                     dE             d eps       ncg     rms          rms(c)
DAV:   1    -0.152264286256E+04   -0.15226E+04   -0.52006E-01   896   0.203E+00    0.724E-01
DAV:   2    -0.152263646356E+04    0.63990E-02   -0.77980E-02   976   0.822E-01    0.599E-01
DAV:   3    -0.152263297938E+04    0.34842E-02   -0.86797E-03  1008   0.370E-01    0.277E-01
DAV:   4    -0.152263039218E+04    0.25872E-02   -0.80552E-03  1192   0.338E-01    0.135E-01
DAV:   5    -0.152263040874E+04   -0.16565E-04   -0.58648E-03  1104   0.192E-01    0.103E-01
DAV:   6    -0.152263036546E+04    0.43284E-04   -0.84948E-04   632   0.825E-02
   1 F= -.15226304E+04 E0= -.15226304E+04  d E =-.909400E-13

  free  energy   TOTEN  =     -1522.63036546 eV
  energy  without entropy=    -1522.63036546  energy(sigma->0) =    -1522.63036546
```

With the other k-point the same atoms gave this.

```
   1 F= -.15227267E+04 E0= -.15227267E+04  d E =-.119104E-11
```

Among the native defects, the two relaxed states gave these values.

| State | E_defect − E_perfect (eV) | Far atoms' constant (V) | E_corr (eV) | E_f against the pure elements, at E_F = 0 (eV) |
|---|---|---|---|---|
| Sb-on-Ta antisite at 0 | 28.657 | 0.000 | 0.000 | 5.78 |
| Ta-on-Sb antisite at 0 | −28.357 | 0.000 | 0.000 | −5.49 |

The pair's cell lies −1522.6304 − (−1522.7494) = 0.119 eV from the perfect one, and its largest force ended at 0.032 eV/Å. The relaxation and the second sampling of k took 23 min of wall time on 16 CPU cores. Far apart the two are cheapest at charges 0 and 0, where they cost (28.657) + (0.000) + (−28.357) + (0.000) = 0.300 eV, counting each one's difference and its correction. Their binding energy is 0.300 − (0.119) = 0.18 ± 0.11 eV, where a positive value means that they attract. The error bar covers the k-points, the corrections and the three relaxations, and leaves out strain between images and the functional. An exchange adds and removes nothing, so the pair costs 0.12 eV under any conditions.

## The Nb-on-Sb antisite with the Sb-on-Nb antisite

The two sites are 3.97 Å apart in the perfect crystal. VASP printed this energy after each step of the relaxation, in eV, and then these last iterations.

```
   1 F= -.15222340E+04 E0= -.15222340E+04  d E =-.125224E-28
   1 F= -.15222482E+04 E0= -.15222482E+04  d E =-.152225E+04
   2 F= -.15224357E+04 E0= -.15224357E+04  d E =-.152244E+04
   3 F= -.15224354E+04 E0= -.15224354E+04  d E =-.152244E+04
   4 F= -.15224546E+04 E0= -.15224546E+04  d E =-.152245E+04
   5 F= -.15224555E+04 E0= -.15224555E+04  d E =-.152246E+04
   6 F= -.15224577E+04 E0= -.15224577E+04  d E =-.152246E+04
   7 F= -.15224588E+04 E0= -.15224588E+04  d E =-.152246E+04
   8 F= -.15224604E+04 E0= -.15224604E+04  d E =-.152246E+04
   9 F= -.15224600E+04 E0= -.15224600E+04  d E =-.152246E+04
  10 F= -.15224608E+04 E0= -.15224608E+04  d E =-.152246E+04
  11 F= -.15224608E+04 E0= -.15224608E+04  d E =-.152246E+04
  12 F= -.15224611E+04 E0= -.15224611E+04  d E =-.152246E+04
   1 F= -.15224610E+04 E0= -.15224610E+04  d E =-.112846E-41

       N       E                     dE             d eps       ncg     rms          rms(c)
DAV:   1    -0.152246958591E+04   -0.15225E+04   -0.35669E-01   880   0.156E+00    0.595E-01
DAV:   2    -0.152246396948E+04    0.56164E-02   -0.40881E-02   984   0.605E-01    0.452E-01
DAV:   3    -0.152246201874E+04    0.19507E-02   -0.55161E-03   992   0.272E-01    0.207E-01
DAV:   4    -0.152246096269E+04    0.10561E-02   -0.44852E-03  1032   0.202E-01    0.873E-02
DAV:   5    -0.152246102812E+04   -0.65431E-04   -0.17241E-03   840   0.102E-01
   1 F= -.15224610E+04 E0= -.15224610E+04  d E =-.112846E-41

  free  energy   TOTEN  =     -1522.46102812 eV
  energy  without entropy=    -1522.46102812  energy(sigma->0) =    -1522.46102812
```

With the other k-point the same atoms gave this.

```
   1 F= -.15226710E+04 E0= -.15226710E+04  d E =-.744472E-28
```

Among the native defects, the two relaxed states gave these values.

| State | E_defect − E_perfect (eV) | Far atoms' constant (V) | E_corr (eV) | E_f against the pure elements, at E_F = 0 (eV) |
|---|---|---|---|---|
| Nb-on-Sb antisite at 0 | −3.151 | 0.000 | 0.000 | −4.16 |
| Sb-on-Nb antisite at 0 | 3.527 | 0.000 | 0.000 | 4.53 |

The pair's cell lies −1522.4610 − (−1522.7494) = 0.288 eV from the perfect one, and its largest force ended at 0.024 eV/Å. The relaxation and the second sampling of k took 26 min of wall time on 16 CPU cores. Far apart the two are cheapest at charges 0 and 0, where they cost (−3.151) + (0.000) + (3.527) + (0.000) = 0.375 eV, counting each one's difference and its correction. Their binding energy is 0.375 − (0.288) = 0.09 ± 0.01 eV, where a positive value means that they attract. The error bar covers the k-points, the corrections and the three relaxations, and leaves out strain between images and the functional. An exchange adds and removes nothing, so the pair costs 0.29 eV under any conditions.

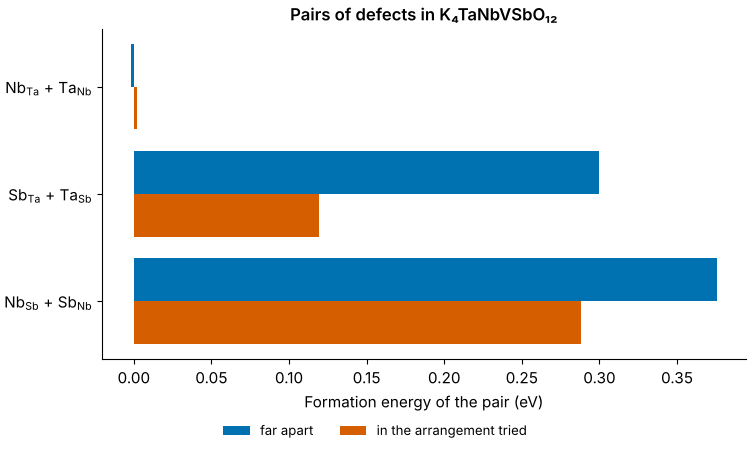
Each neutral pair's formation energy with its two defects far apart, and with the second on the nearest site of its kind to the first one's chosen site, which needn't be the closest pair in the crystal. The difference is their binding energy. A subscript is the site.

One arrangement of each pair was tried: the first defect on its chosen site, and the second on the nearest to that, which needn't be its own best. Another may bind more strongly.
